# Thermal conductivity of the lattice: Zr5Po4F12, polymorph S2

The DFT runs are in VASP (r²SCAN+rVV10).

The nominal charges in Zr5Po4F12 are Zr +4, Po -2 and F -1.

The potential here is PET-MAD (pet-mad-s v1.6.0), an open one that learned r²SCAN and covers these elements. It has no spin–orbit coupling, and no bar covers that. Po is given a mass of 208.98, and the heat and damage of radioactive decay are left out.

Phonons carry heat in two ways. Each mode travels as a particle until it is scattered, which gives κ = Σ c·v·v·τ/V from its heat capacity c, group velocity v and lifetime τ. Where branches lie closer together than their widths, heat also passes between them like a wave. That second part, the coherence, comes from the terms of the Green–Kubo formula that join two different branches at one wave vector, each weighted by a Lorentzian of their difference in frequency with the sum of their widths. It is negligible in simple crystals, but its share grows with temperature, and it can dominate in large or soft cells. Both need the modes' widths, and so the cubic part of the energy.

## Polymorph S2

The structure (42 atoms in the primitive cell) is at rest in the potential, and its harmonic constants come from a supercell of 294 atoms.

### How anharmonic it is

Six supercells were drawn at each temperature from the harmonic phonons' own distribution of displacements, with zero-point motion and without modes under 0.3 THz. The measure is the rms of the force that the harmonic constants miss, over the rms of the whole force. Perturbation theory is taken here to be rough where that passes 0.4.

| T (K) | All atoms | F | Zr | Po |
| --- | --- | --- | --- | --- |
| 100 | 0.193 | 0.189 | 0.200 | 0.179 |
| 300 | 0.279 | 0.269 | 0.295 | 0.256 |
| 600 | 0.361 | 0.350 | 0.364 | 0.396 |

### Third-order force constants

Each atom of the primitive cell was moved by ±0.03 Å along each axis, together with each atom within 5.70 Å of it, in a supercell of 126 atoms. That took 61,632 supercells. From the force F on a third atom, Φ = −[F(+,+) − F(+,−) − F(−,+) + F(−,−)]/(4h²), where h is the step. The constants were kept for the 37,710 ordered sets of three atoms, the first in the primitive cell, that all lie within that range of one another. They should not depend on the order of the three, and averaging over the orders changed them by 0.54%. They should also sum to zero over any one atom, since moving the whole crystal costs nothing. The cut-off breaks that rule slightly, and restoring it changed them by 3.11%.

### Widths

A mode decays into two others, or merges with one, at a rate given by the golden rule, and its width is that rate over 2π. The sum runs over a mesh of 108 wave vectors, of which 56 are distinct, with tetrahedra for the conservation of energy. Natural isotopes add a width that doesn't depend on temperature. Widths here are full widths in THz, and a lifetime is τ = 1/(2π × width). These are the optical modes at Γ. The rule fails for a mode that is wider than its frequency, and overstates the isotopes' width in a flat branch. No separate long-range electric term is added to the phonons, so the splitting of longitudinal from transverse optical modes is missing at Γ and rough near it.

| Mode | THz | Width at 100 K | 300 K | 600 K | From isotopes | Lifetime at 300 K (ps) |
| --- | --- | --- | --- | --- | --- | --- |
| 4 | 0.99 | 0.0410 | 0.1318 | 0.2659 | 0.0000 | 1.21 |
| 5 | 1.07 | 0.3059 | 0.9573 | overdamped | 0.0000 | 0.166 |
| 6 | 1.10 | 0.2343 | 0.7305 | overdamped | 0.0000 | 0.218 |
| 7 | 1.20 | 0.1669 | 0.5220 | 1.0491 | 0.0000 | 0.305 |
| 8 | 1.52 | 0.0359 | 0.1212 | 0.2463 | 0.0001 | 1.31 |
| 9 | 1.60 | 0.0724 | 0.2260 | 0.4545 | 0.0000 | 0.704 |
| 10 | 1.69 | 0.0278 | 0.0903 | 0.1826 | 0.0000 | 1.76 |
| 11 | 1.80 | 0.0191 | 0.0666 | 0.1360 | 0.0001 | 2.39 |
| 12 | 1.82 | 0.0433 | 0.1377 | 0.2777 | 0.0000 | 1.16 |
| 13 | 1.93 | 0.0250 | 0.0829 | 0.1678 | 0.0000 | 1.92 |
| 14 | 1.96 | 0.3640 | 1.0926 | overdamped | 0.0001 | 0.146 |
| 15 | 2.01 | 0.5274 | 1.5794 | overdamped | 0.0000 | 0.101 |
| 16 | 2.10 | 0.0540 | 0.1708 | 0.3444 | 0.0001 | 0.931 |
| 17 | 2.17 | 0.0655 | 0.2003 | 0.4019 | 0.0000 | 0.795 |
| 18 | 2.32 | 0.1563 | 0.4719 | 0.9455 | 0.0000 | 0.337 |
| 19 | 2.35 | 0.1613 | 0.4898 | 0.9821 | 0.0001 | 0.325 |
| 20 | 2.45 | 0.0314 | 0.1015 | 0.2052 | 0.0001 | 1.57 |
| 21 | 2.48 | 0.0288 | 0.0936 | 0.1889 | 0.0000 | 1.70 |
| 22 | 2.55 | 0.0384 | 0.1205 | 0.2424 | 0.0001 | 1.32 |
| 23 | 2.58 | 0.0588 | 0.1821 | 0.3666 | 0.0003 | 0.872 |
| 24 | 2.68 | 0.0390 | 0.1266 | 0.2563 | 0.0001 | 1.26 |
| 25 | 2.74 | 0.0439 | 0.1464 | 0.2982 | 0.0003 | 1.09 |
| 26 | 2.78 | 0.0655 | 0.2032 | 0.4090 | 0.0001 | 0.783 |
| 27 | 2.82 | 0.0438 | 0.1434 | 0.2906 | 0.0001 | 1.11 |
| 28 | 2.95 | 0.0506 | 0.1750 | 0.3577 | 0.0001 | 0.909 |
| 29 | 3.08 | 0.0238 | 0.0849 | 0.1739 | 0.0001 | 1.87 |
| 30 | 3.16 | 0.0372 | 0.1253 | 0.2552 | 0.0001 | 1.27 |
| 31 | 3.18 | 0.0628 | 0.2049 | 0.4155 | 0.0000 | 0.776 |
| 32 | 3.23 | 0.0542 | 0.1744 | 0.3535 | 0.0008 | 0.909 |
| 33 | 3.30 | 0.0794 | 0.2494 | 0.5031 | 0.0002 | 0.638 |
| 34 | 3.39 | 0.0857 | 0.2744 | 0.5559 | 0.0009 | 0.578 |
| 35 | 3.53 | 0.0550 | 0.1803 | 0.3656 | 0.0007 | 0.880 |
| 36 | 3.76 | 0.1216 | 0.3948 | 0.8015 | 0.0010 | 0.402 |
| 37 | 3.81 | 0.0467 | 0.1676 | 0.3453 | 0.0007 | 0.946 |
| 38 | 3.91 | 0.0804 | 0.2459 | 0.4953 | 0.0050 | 0.634 |
| 39 | 4.06 | 0.0422 | 0.1365 | 0.2766 | 0.0047 | 1.13 |
| 40 | 4.14 | 0.0582 | 0.2014 | 0.4140 | 0.0014 | 0.785 |
| 41 | 4.21 | 0.0557 | 0.1957 | 0.4032 | 0.0008 | 0.810 |
| 42 | 4.35 | 0.0368 | 0.1370 | 0.2837 | 0.0008 | 1.15 |
| 43 | 4.51 | 0.0827 | 0.2712 | 0.5533 | 0.0009 | 0.585 |
| 44 | 4.54 | 0.0617 | 0.2176 | 0.4484 | 0.0016 | 0.726 |
| 45 | 4.64 | 0.0625 | 0.2077 | 0.4249 | 0.0024 | 0.757 |
| 46 | 4.69 | 0.0614 | 0.1962 | 0.3980 | 0.0205 | 0.734 |
| 47 | 4.71 | 0.0845 | 0.2848 | 0.5826 | 0.0064 | 0.547 |
| 48 | 4.84 | 0.0634 | 0.2087 | 0.4253 | 0.0013 | 0.758 |
| 49 | 5.01 | 0.0547 | 0.1982 | 0.4101 | 0.0008 | 0.799 |
| 50 | 5.10 | 0.0574 | 0.2135 | 0.4452 | 0.0021 | 0.738 |
| 51 | 5.20 | 0.0471 | 0.1716 | 0.3550 | 0.0006 | 0.924 |
| 52 | 5.24 | 0.0600 | 0.1966 | 0.4002 | 0.0029 | 0.798 |
| 53 | 5.38 | 0.0553 | 0.2103 | 0.4401 | 0.0016 | 0.751 |
| 54 | 5.48 | 0.0451 | 0.1554 | 0.3196 | 0.0032 | 1.00 |
| 55 | 5.54 | 0.0314 | 0.1122 | 0.2320 | 0.0217 | 1.19 |
| 56 | 5.63 | 0.0494 | 0.1569 | 0.3190 | 0.0168 | 0.916 |
| 57 | 5.71 | 0.0589 | 0.2315 | 0.4869 | 0.0016 | 0.683 |
| 58 | 5.75 | 0.0431 | 0.1736 | 0.3667 | 0.0009 | 0.912 |
| 59 | 5.79 | 0.0570 | 0.1914 | 0.3921 | 0.0020 | 0.823 |
| 60 | 5.86 | 0.0522 | 0.1961 | 0.4080 | 0.0008 | 0.808 |
| 61 | 5.87 | 0.0526 | 0.2027 | 0.4228 | 0.0012 | 0.781 |
| 62 | 6.03 | 0.0544 | 0.2203 | 0.4620 | 0.0003 | 0.721 |
| 63 | 6.06 | 0.0474 | 0.1676 | 0.3452 | 0.0005 | 0.947 |
| 64 | 6.21 | 0.0525 | 0.1939 | 0.4028 | 0.0011 | 0.816 |
| 65 | 6.27 | 0.0772 | 0.2413 | 0.4893 | 0.0027 | 0.652 |
| 66 | 6.47 | 0.0718 | 0.2445 | 0.5036 | 0.0015 | 0.647 |
| 67 | 6.54 | 0.0597 | 0.1959 | 0.4005 | 0.0022 | 0.803 |
| 68 | 6.69 | 0.0802 | 0.2738 | 0.5624 | 0.0004 | 0.581 |
| 69 | 6.78 | 0.0670 | 0.2282 | 0.4708 | 0.0008 | 0.695 |
| 70 | 6.95 | 0.0514 | 0.1855 | 0.3853 | 0.0003 | 0.857 |
| 71 | 7.01 | 0.1000 | 0.3379 | 0.6945 | 0.0002 | 0.471 |
| 72 | 7.10 | 0.0556 | 0.1893 | 0.3900 | 0.0023 | 0.831 |
| 73 | 7.21 | 0.0863 | 0.2877 | 0.5912 | 0.0002 | 0.553 |
| 74 | 7.40 | 0.0634 | 0.2327 | 0.4858 | 0.0010 | 0.681 |
| 75 | 7.49 | 0.0864 | 0.3102 | 0.6451 | 0.0002 | 0.513 |
| 76 | 7.66 | 0.0937 | 0.3262 | 0.6745 | 0.0020 | 0.485 |
| 77 | 7.85 | 0.0798 | 0.2440 | 0.4953 | 0.0000 | 0.652 |
| 78 | 8.00 | 0.1095 | 0.3370 | 0.6856 | 0.0004 | 0.472 |
| 79 | 8.04 | 0.0835 | 0.2779 | 0.5736 | 0.0004 | 0.572 |
| 80 | 8.15 | 0.0928 | 0.3104 | 0.6436 | 0.0005 | 0.512 |
| 81 | 8.26 | 0.1203 | 0.3670 | 0.7453 | 0.0003 | 0.433 |
| 82 | 8.54 | 0.0883 | 0.2666 | 0.5394 | 0.0006 | 0.596 |
| 83 | 8.71 | 0.1037 | 0.3028 | 0.6110 | 0.0004 | 0.525 |
| 84 | 8.74 | 0.0837 | 0.2691 | 0.5527 | 0.0000 | 0.591 |
| 85 | 8.78 | 0.0761 | 0.2333 | 0.4737 | 0.0002 | 0.682 |
| 86 | 9.20 | 0.0912 | 0.2613 | 0.5261 | 0.0009 | 0.607 |
| 87 | 9.37 | 0.1048 | 0.3080 | 0.6235 | 0.0009 | 0.515 |
| 88 | 9.56 | 0.0884 | 0.2567 | 0.5183 | 0.0004 | 0.619 |
| 89 | 9.59 | 0.1432 | 0.4226 | 0.8547 | 0.0014 | 0.375 |
| 90 | 9.62 | 0.1337 | 0.3673 | 0.7351 | 0.0003 | 0.433 |
| 91 | 9.89 | 0.1243 | 0.3483 | 0.7000 | 0.0018 | 0.455 |
| 92 | 10.00 | 0.1543 | 0.4800 | 0.9794 | 0.0009 | 0.331 |
| 93 | 10.07 | 0.1299 | 0.3731 | 0.7525 | 0.0004 | 0.426 |
| 94 | 10.13 | 0.1635 | 0.4968 | 1.0105 | 0.0002 | 0.320 |
| 95 | 10.33 | 0.1571 | 0.4357 | 0.8728 | 0.0010 | 0.364 |
| 96 | 10.47 | 0.1731 | 0.4448 | 0.8793 | 0.0071 | 0.352 |
| 97 | 10.91 | 0.1380 | 0.3677 | 0.7319 | 0.0008 | 0.432 |
| 98 | 10.98 | 0.1168 | 0.3269 | 0.6565 | 0.0005 | 0.486 |
| 99 | 11.24 | 0.2589 | 0.6532 | 1.2875 | 0.0012 | 0.243 |
| 100 | 11.37 | 0.1799 | 0.4889 | 0.9794 | 0.0001 | 0.325 |
| 101 | 11.67 | 0.1167 | 0.2960 | 0.5850 | 0.0001 | 0.537 |
| 102 | 11.94 | 0.1796 | 0.4680 | 0.9310 | 0.0001 | 0.340 |
| 103 | 12.11 | 0.1419 | 0.3585 | 0.7084 | 0.0120 | 0.430 |
| 104 | 12.25 | 0.1813 | 0.4712 | 0.9346 | 0.0025 | 0.336 |
| 105 | 12.34 | 0.2022 | 0.5216 | 1.0313 | 0.0019 | 0.304 |
| 106 | 12.48 | 0.1798 | 0.4556 | 0.9010 | 0.0000 | 0.349 |
| 107 | 12.87 | 0.1992 | 0.5090 | 1.0054 | 0.0017 | 0.312 |
| 108 | 12.95 | 0.2071 | 0.5197 | 1.0244 | 0.0004 | 0.306 |
| 109 | 13.39 | 0.2012 | 0.4691 | 0.9125 | 0.0013 | 0.338 |
| 110 | 13.58 | 0.2213 | 0.5608 | 1.1136 | 0.0007 | 0.283 |
| 111 | 13.93 | 0.1662 | 0.4015 | 0.7878 | 0.0007 | 0.396 |
| 112 | 14.10 | 0.2540 | 0.5943 | 1.1519 | 0.0037 | 0.266 |
| 113 | 14.14 | 0.2256 | 0.4818 | 0.9204 | 0.0015 | 0.329 |
| 114 | 14.44 | 0.1221 | 0.2676 | 0.5135 | 0.0002 | 0.594 |
| 115 | 14.82 | 0.1512 | 0.3106 | 0.5884 | 0.0019 | 0.509 |
| 116 | 14.86 | 0.2842 | 0.5618 | 1.0574 | 0.0007 | 0.283 |
| 117 | 14.95 | 0.2109 | 0.4464 | 0.8504 | 0.0005 | 0.356 |
| 118 | 15.09 | 0.1573 | 0.3287 | 0.6243 | 0.0022 | 0.481 |
| 119 | 15.12 | 0.1795 | 0.3813 | 0.7261 | 0.0011 | 0.416 |
| 120 | 15.18 | 0.1888 | 0.3789 | 0.7148 | 0.0001 | 0.420 |
| 121 | 15.24 | 0.1680 | 0.3384 | 0.6381 | 0.0005 | 0.470 |
| 122 | 15.52 | 0.1651 | 0.3193 | 0.5974 | 0.0047 | 0.491 |
| 123 | 15.63 | 0.1506 | 0.2878 | 0.5375 | 0.0151 | 0.525 |
| 124 | 16.51 | 0.3661 | 0.6895 | 1.2810 | 0.0000 | 0.231 |
| 125 | 17.09 | 0.3052 | 0.5607 | 1.0348 | 0.0002 | 0.284 |
| 126 | 17.67 | 0.5645 | 0.9896 | 1.8069 | 0.0002 | 0.161 |

Over the whole mesh at 300 K, with the branches numbered by frequency and the means weighted by heat capacity:

| Branch | Mean THz | Heat capacity (kJ/(m³ K)) | Mean speed (km/s) | Mean width (THz) | Particle conductivity (mW/(m K)) |
| --- | --- | --- | --- | --- | --- |
| 1 | 0.68 | 16.3 | 1.066 | 0.4044 | 22.0 |
| 2 | 0.83 | 16.3 | 1.075 | 0.3071 | 22.8 |
| 3 | 1.01 | 16.3 | 0.998 | 0.4803 | 15.3 |
| 4 | 1.15 | 16.4 | 0.538 | 0.5827 | 2.0 |
| 5 | 1.26 | 16.4 | 0.516 | 0.2840 | 1.9 |
| 6 | 1.38 | 16.4 | 0.595 | 0.1956 | 3.2 |
| 7 | 1.51 | 16.4 | 0.676 | 0.1793 | 4.4 |
| 8 | 1.60 | 16.4 | 0.441 | 0.1683 | 1.7 |
| 9 | 1.69 | 16.4 | 0.293 | 0.2265 | 0.5 |
| 10 | 1.77 | 16.4 | 0.411 | 0.3774 | 0.6 |
| 11 | 1.85 | 16.4 | 0.304 | 0.5711 | 0.3 |
| 12 | 1.92 | 16.4 | 0.385 | 0.5555 | 1.0 |
| 13 | 1.98 | 16.4 | 0.402 | 0.4594 | 1.2 |
| 14 | 2.05 | 16.3 | 0.378 | 0.4371 | 0.6 |
| 15 | 2.12 | 16.3 | 0.304 | 0.4052 | 0.4 |
| 16 | 2.18 | 16.3 | 0.271 | 0.1938 | 0.5 |
| 17 | 2.24 | 16.3 | 0.423 | 0.2224 | 1.5 |
| 18 | 2.33 | 16.3 | 0.277 | 0.2785 | 0.6 |
| 19 | 2.39 | 16.3 | 0.264 | 0.1968 | 0.5 |
| 20 | 2.47 | 16.3 | 0.183 | 0.1749 | 0.3 |
| 21 | 2.54 | 16.3 | 0.296 | 0.2389 | 0.5 |
| 22 | 2.60 | 16.3 | 0.462 | 0.2377 | 1.3 |
| 23 | 2.69 | 16.2 | 0.458 | 0.2304 | 1.6 |
| 24 | 2.75 | 16.2 | 0.420 | 0.2650 | 1.4 |
| 25 | 2.81 | 16.2 | 0.427 | 0.2434 | 1.1 |
| 26 | 2.88 | 16.2 | 0.357 | 0.2611 | 0.7 |
| 27 | 2.95 | 16.2 | 0.285 | 0.2192 | 0.5 |
| 28 | 3.04 | 16.2 | 0.241 | 0.2531 | 0.3 |
| 29 | 3.14 | 16.2 | 0.414 | 0.1544 | 1.4 |
| 30 | 3.22 | 16.1 | 0.597 | 0.1750 | 3.0 |
| 31 | 3.31 | 16.1 | 0.460 | 0.1613 | 1.8 |
| 32 | 3.39 | 16.1 | 0.714 | 0.2008 | 3.9 |
| 33 | 3.49 | 16.1 | 0.600 | 0.2113 | 2.3 |
| 34 | 3.56 | 16.1 | 0.563 | 0.2317 | 1.7 |
| 35 | 3.67 | 16.0 | 0.725 | 0.2128 | 5.3 |
| 36 | 3.79 | 16.0 | 0.642 | 0.2044 | 3.2 |
| 37 | 3.89 | 16.0 | 0.533 | 0.2427 | 1.5 |
| 38 | 4.00 | 15.9 | 0.457 | 0.2150 | 1.7 |
| 39 | 4.10 | 15.9 | 0.329 | 0.2111 | 0.6 |
| 40 | 4.18 | 15.9 | 0.305 | 0.1951 | 0.6 |
| 41 | 4.26 | 15.9 | 0.353 | 0.1954 | 0.7 |
| 42 | 4.36 | 15.8 | 0.288 | 0.1859 | 0.5 |
| 43 | 4.46 | 15.8 | 0.427 | 0.2052 | 1.0 |
| 44 | 4.56 | 15.8 | 0.329 | 0.1952 | 0.7 |
| 45 | 4.64 | 15.8 | 0.348 | 0.2005 | 0.7 |
| 46 | 4.72 | 15.7 | 0.267 | 0.2097 | 0.5 |
| 47 | 4.78 | 15.7 | 0.322 | 0.1948 | 0.7 |
| 48 | 4.87 | 15.7 | 0.331 | 0.2086 | 0.6 |
| 49 | 4.96 | 15.7 | 0.312 | 0.1857 | 0.6 |
| 50 | 5.05 | 15.6 | 0.270 | 0.1940 | 0.4 |
| 51 | 5.14 | 15.6 | 0.267 | 0.1873 | 0.4 |
| 52 | 5.23 | 15.6 | 0.422 | 0.1758 | 1.1 |
| 53 | 5.30 | 15.5 | 0.363 | 0.1918 | 0.8 |
| 54 | 5.41 | 15.5 | 0.418 | 0.1720 | 1.1 |
| 55 | 5.49 | 15.5 | 0.286 | 0.1659 | 0.5 |
| 56 | 5.57 | 15.4 | 0.238 | 0.1685 | 0.4 |
| 57 | 5.62 | 15.4 | 0.259 | 0.1772 | 0.4 |
| 58 | 5.71 | 15.4 | 0.266 | 0.1889 | 0.4 |
| 59 | 5.78 | 15.4 | 0.264 | 0.1901 | 0.4 |
| 60 | 5.87 | 15.3 | 0.318 | 0.1946 | 0.6 |
| 61 | 5.94 | 15.3 | 0.293 | 0.1855 | 0.6 |
| 62 | 6.04 | 15.3 | 0.361 | 0.1868 | 0.8 |
| 63 | 6.14 | 15.2 | 0.334 | 0.2097 | 0.6 |
| 64 | 6.20 | 15.2 | 0.321 | 0.2151 | 0.5 |
| 65 | 6.30 | 15.2 | 0.326 | 0.2141 | 0.6 |
| 66 | 6.40 | 15.1 | 0.443 | 0.2096 | 1.0 |
| 67 | 6.51 | 15.1 | 0.358 | 0.2090 | 0.6 |
| 68 | 6.66 | 15.0 | 0.327 | 0.2320 | 0.5 |
| 69 | 6.76 | 15.0 | 0.326 | 0.2300 | 0.5 |
| 70 | 6.93 | 14.9 | 0.395 | 0.2407 | 0.7 |
| 71 | 7.08 | 14.8 | 0.340 | 0.2571 | 0.5 |
| 72 | 7.15 | 14.8 | 0.276 | 0.2633 | 0.3 |
| 73 | 7.28 | 14.8 | 0.301 | 0.2610 | 0.4 |
| 74 | 7.40 | 14.7 | 0.369 | 0.2951 | 0.5 |
| 75 | 7.62 | 14.6 | 0.442 | 0.2808 | 0.7 |
| 76 | 7.71 | 14.6 | 0.188 | 0.2909 | 0.1 |
| 77 | 7.81 | 14.5 | 0.236 | 0.2556 | 0.2 |
| 78 | 8.01 | 14.4 | 0.374 | 0.2975 | 0.5 |
| 79 | 8.12 | 14.4 | 0.236 | 0.3062 | 0.2 |
| 80 | 8.30 | 14.3 | 0.379 | 0.3332 | 0.4 |
| 81 | 8.40 | 14.2 | 0.305 | 0.3456 | 0.3 |
| 82 | 8.52 | 14.2 | 0.439 | 0.2891 | 0.6 |
| 83 | 8.66 | 14.1 | 0.331 | 0.2927 | 0.5 |
| 84 | 8.81 | 14.0 | 0.371 | 0.2966 | 0.6 |
| 85 | 8.93 | 14.0 | 0.370 | 0.2860 | 0.4 |
| 86 | 9.15 | 13.8 | 0.364 | 0.3127 | 0.5 |
| 87 | 9.30 | 13.8 | 0.328 | 0.3039 | 0.5 |
| 88 | 9.49 | 13.7 | 0.177 | 0.3658 | 0.1 |
| 89 | 9.57 | 13.6 | 0.267 | 0.3625 | 0.2 |
| 90 | 9.67 | 13.6 | 0.291 | 0.3693 | 0.2 |
| 91 | 9.78 | 13.5 | 0.292 | 0.3604 | 0.3 |
| 92 | 9.97 | 13.4 | 0.376 | 0.4282 | 0.3 |
| 93 | 10.12 | 13.3 | 0.251 | 0.4174 | 0.2 |
| 94 | 10.21 | 13.3 | 0.183 | 0.4092 | 0.1 |
| 95 | 10.35 | 13.2 | 0.234 | 0.4237 | 0.2 |
| 96 | 10.50 | 13.1 | 0.365 | 0.3980 | 0.3 |
| 97 | 10.78 | 12.9 | 0.369 | 0.4139 | 0.3 |
| 98 | 10.92 | 12.9 | 0.176 | 0.4211 | 0.1 |
| 99 | 11.15 | 12.7 | 0.791 | 0.4966 | 2.4 |
| 100 | 11.35 | 12.6 | 0.177 | 0.5422 | 0.1 |
| 101 | 11.49 | 12.5 | 0.504 | 0.4481 | 1.1 |
| 102 | 11.85 | 12.3 | 0.446 | 0.4213 | 0.7 |
| 103 | 12.08 | 12.2 | 0.295 | 0.3822 | 0.2 |
| 104 | 12.26 | 12.1 | 0.289 | 0.4587 | 0.2 |
| 105 | 12.38 | 12.0 | 0.101 | 0.4899 | 0.0 |
| 106 | 12.62 | 11.9 | 0.315 | 0.4623 | 0.2 |
| 107 | 12.84 | 11.7 | 0.162 | 0.4690 | 0.0 |
| 108 | 12.95 | 11.7 | 0.224 | 0.4731 | 0.1 |
| 109 | 13.30 | 11.5 | 0.414 | 0.4576 | 0.3 |
| 110 | 13.53 | 11.3 | 0.163 | 0.5245 | 0.0 |
| 111 | 13.81 | 11.2 | 0.361 | 0.4527 | 0.2 |
| 112 | 14.06 | 11.0 | 0.152 | 0.5388 | 0.0 |
| 113 | 14.12 | 11.0 | 0.123 | 0.4950 | 0.0 |
| 114 | 14.45 | 10.8 | 0.393 | 0.4147 | 0.3 |
| 115 | 14.73 | 10.6 | 0.236 | 0.3588 | 0.2 |
| 116 | 14.86 | 10.5 | 0.420 | 0.3539 | 0.5 |
| 117 | 15.01 | 10.4 | 0.130 | 0.4358 | 0.1 |
| 118 | 15.09 | 10.4 | 0.140 | 0.3755 | 0.0 |
| 119 | 15.21 | 10.3 | 0.296 | 0.3648 | 0.2 |
| 120 | 15.34 | 10.2 | 0.434 | 0.3097 | 0.5 |
| 121 | 15.52 | 10.1 | 0.290 | 0.3531 | 0.2 |
| 122 | 15.62 | 10.0 | 0.223 | 0.3300 | 0.2 |
| 123 | 15.98 | 9.8 | 1.267 | 0.4586 | 2.4 |
| 124 | 16.89 | 9.3 | 0.834 | 0.6964 | 0.6 |
| 125 | 17.12 | 9.1 | 0.359 | 0.6013 | 0.1 |
| 126 | 17.71 | 8.8 | 0.254 | 0.9363 | 0.0 |

The heat capacity comes to 1.81 MJ/(m³ K), and the last column to 0.155 W/(m K). The mean mode moves at 0.38 km/s and has a width of 0.30 THz, against a mean spacing between branches of 17.81/126 = 0.14 THz. Weighted by the particle conductivity, the median speed is 1.26 km/s, the median lifetime 1.1 ps and the median mean free path 1.2 nm.

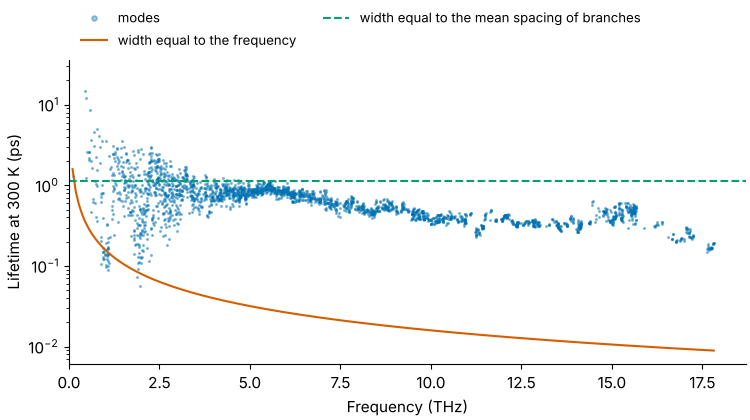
The lifetimes at 300 K of 2,500 modes of S2, picked at random from the mesh's distinct wave vectors. Modes below the dashed line overlap their neighbours, as do some above it where branches crowd. Below the solid line a mode would hardly oscillate, and 23 of those drawn lie there.

### The conductivity

Conductivities are in W/(m K). x, y and z are the Cartesian axes in which the conventional cell's unit vectors are a = (1.000, 0.001, 0.000), b = (−0.443, 0.896, 0.004), c = (−0.133, −0.235, 0.963).

| T (K) | xx | yy | zz | yz | xz | xy | Mean as particles | Mean between branches | Mean in total | Width ÷ frequency, capped at 100%, mean by heat capacity |
| --- | --- | --- | --- | --- | --- | --- | --- | --- | --- | --- |
| 50 | 1.352 | 0.519 | 0.483 | 0.058 | 0.007 | 0.078 | 0.708 | 0.076 | 0.785 | 2.3% |
| 100 | 1.075 | 0.382 | 0.333 | 0.029 | 0.003 | 0.034 | 0.408 | 0.189 | 0.596 | 3.3% |
| 150 | 0.990 | 0.368 | 0.309 | 0.021 | 0.003 | 0.022 | 0.289 | 0.267 | 0.556 | 4.3% |
| 200 | 0.946 | 0.371 | 0.307 | 0.016 | 0.003 | 0.017 | 0.224 | 0.317 | 0.541 | 5.4% |
| 300 | 0.884 | 0.381 | 0.320 | 0.012 | 0.003 | 0.011 | 0.155 | 0.373 | 0.528 | 7.4% |
| 400 | 0.835 | 0.390 | 0.335 | 0.009 | 0.003 | 0.009 | 0.118 | 0.401 | 0.520 | 9.3% |
| 500 | 0.795 | 0.397 | 0.349 | 0.008 | 0.003 | 0.008 | 0.096 | 0.418 | 0.514 | 11.2% |
| 600 | 0.763 | 0.403 | 0.361 | 0.007 | 0.002 | 0.007 | 0.080 | 0.429 | 0.509 | 13.0% |
| 750 | 0.725 | 0.409 | 0.377 | 0.006 | 0.002 | 0.005 | 0.064 | 0.439 | 0.504 | 15.6% |
| 900 | 0.695 | 0.413 | 0.390 | 0.005 | 0.002 | 0.005 | 0.054 | 0.446 | 0.499 | 18.1% |

At 300 K the principal values are 0.318, 0.383 and 0.884, and the terms between branches give 71% of the mean. From 300 to 600 K the mean goes as T to the power −0.05, where particles with a classical heat capacity would give −1. The value at 50 K hangs on few modes, and is the least sure.

With the heat capacity C, the mean conductivity gives the diffusivity κ/C, which sets how fast a change of temperature spreads, and the effusivity √(κC), which sets how much heat a surface takes up.

| T (K) | κ (W/(m K)) | C (MJ/(m³ K)) | Diffusivity (mm²/s) | Effusivity (W √s/(m² K)) |
| --- | --- | --- | --- | --- |
| 100 | 0.596 | 1.02 | 0.587 | 780 |
| 300 | 0.528 | 1.81 | 0.292 | 980 |
| 600 | 0.509 | 2.00 | 0.254 | 1010 |

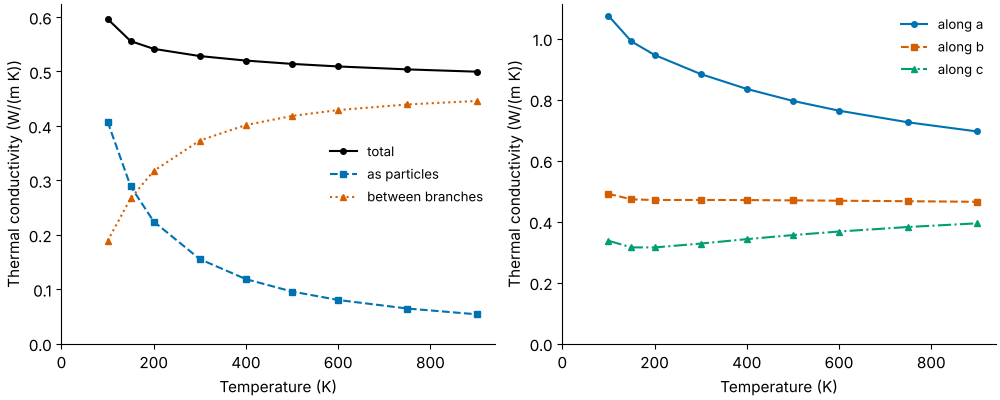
The lattice's thermal conductivity of S2, from the first run (on a mesh, with Lorentzian lines), as the mean over directions with its two parts (left), and in total along the conventional cell's axes (right).

### Which phonons carry it

| Frequency (THz) | Particle conductivity at 300 K (mW/(m K)) |
| --- | --- |
| 0.00 to 0.89 | 48.0 |
| 0.89 to 1.78 | 26.0 |
| 1.78 to 2.67 | 10.1 |
| 2.67 to 3.56 | 17.3 |
| 3.56 to 4.45 | 16.4 |
| 4.45 to 5.34 | 6.9 |
| 5.34 to 6.24 | 6.1 |
| 6.24 to 7.13 | 4.3 |
| 7.13 to 8.02 | 2.6 |
| 8.02 to 8.91 | 3.0 |
| 8.91 to 9.80 | 1.9 |
| 9.80 to 10.69 | 1.1 |
| 10.69 to 11.58 | 3.9 |
| 11.58 to 12.47 | 1.1 |
| 12.47 to 13.36 | 0.5 |
| 13.36 to 14.25 | 0.4 |
| 14.25 to 15.14 | 1.1 |
| 15.14 to 16.03 | 2.5 |
| 16.03 to 16.93 | 1.3 |
| 16.93 to 17.82 | 0.4 |

| Mean free path up to (nm) | Share of the particle conductivity |
| --- | --- |
| 0.060 | 0.2% |
| 0.12 | 1.4% |
| 0.24 | 7.5% |
| 0.48 | 23.9% |
| 0.96 | 44.7% |
| 1.9 | 59.6% |
| 3.9 | 69.7% |
| 7.7 | 80.6% |
| 15 | 91.3% |

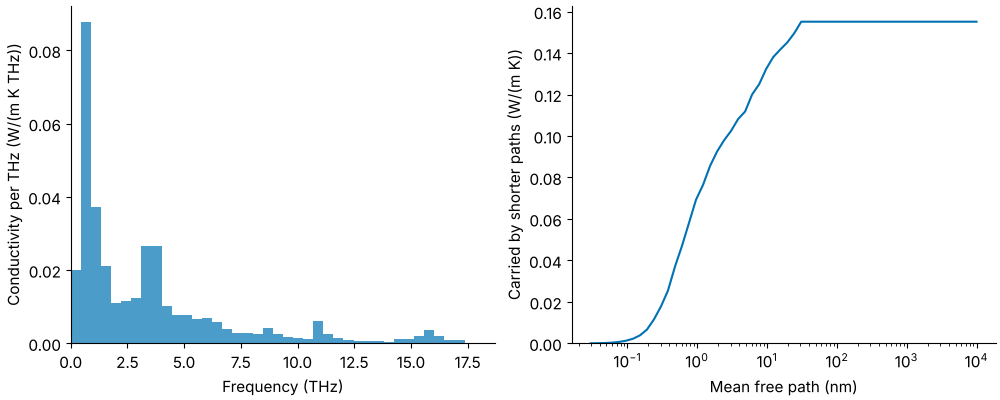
Which phonons of S2 carry the particle part of the conductivity at 300 K, by frequency (left) and accumulated over mean free path (right). Half of it comes from under 2.1 THz, and half from paths shorter than 1.2 nm.

Walls a distance L apart add a rate of about v/L to each mode. This is the mean conductivity with them, taking the terms between branches as unchanged, beside that of an isotopically pure crystal.

| T (K) | Large crystal | L = 10 nm | L = 30 nm | L = 100 nm | L = 1,000 nm | No isotopes |
| --- | --- | --- | --- | --- | --- | --- |
| 100 | 0.596 | 0.417 | 0.487 | 0.545 | 0.589 | 0.600 |
| 300 | 0.528 | 0.495 | 0.512 | 0.522 | 0.527 | 0.529 |
| 600 | 0.509 | 0.498 | 0.504 | 0.508 | 0.509 | 0.509 |

### Convergence

At 300 K, as means over directions in W/(m K):

| Run | Wave vectors | Range of the constants (Å) | As particles | Between branches | Total |
| --- | --- | --- | --- | --- | --- |
| Main | 108 | 5.70 | 0.155 | 0.373 | 0.528 |
| Coarser mesh | 40 | 5.70 | 0.127 | 0.374 | 0.500 |
| Coarser mesh and shorter range | 40 | 4.68 | 0.303 | 0.351 | 0.654 |

The bar below also uses the test against r²SCAN+rVV10 that was made for the thermal expansion, in which the potential's harmonic forces were 0.99 times DFT's, and its anharmonic ones 0.99 times.

The runs' differences give an error bar on the mean at 300 K. Where the finer mesh gives more, what a mesh misses is taken to go as its spacing. The particle part goes as the harmonic constants to the power 3.5, over the square of the cubic ones, and the coherence roughly as the root of the harmonic ones. Scaling each set to match DFT's forces gives the last two rows.

| Source | Arithmetic | Change (W/(m K)) |
| --- | --- | --- |
| Mesh, carried on to an endless one | (0.528 − 0.500)/(∛(108/40) − 1) | 0.071 |
| Range of the constants | 0.654 − 0.500 | 0.154 |
| The potential against DFT, in the particle part | 0.155 × (0.99²/0.99^3.5 − 1) | 0.002 |
| The potential against DFT, in the coherence | 0.373 × (1/√0.99 − 1) | 0.002 |

The root of the sum of their squares is 0.170 W/(m K).

A finite mesh misses the longest sound waves, and relaxation times treat collisions that keep the crystal momentum as if they resisted the flow. Both tend to make the value too low, and leaving out four-phonon scattering and defects makes it too high.

## The polymorph's values

At 300 K the mean is 0.53 ± 0.17 W/(m K). That bar is the mean's alone, and covers the mesh and the range of the third-order constants, and the potential's difference from DFT. It doesn't cover the harmonic supercell's size, four-phonon scattering, the shift of frequencies with temperature or defects, which may matter more.

At 300 K S2 conducts 0.884, 0.471 and 0.328 W/(m K) along its conventional axes a, b and c. Half of its particle part comes from mean free paths under 1.2 nm, and grains of 30 nm would bring the mean down to 0.512 W/(m K).

In S2 a shorter range for the third-order constants changes the value by 31%, so it isn't converged in that range. No separate long-range electric term is added to the phonons, so the splitting of longitudinal from transverse optical modes is missing at Γ and rough near it. The values are for a perfect crystal, and assume that the phase survives at each temperature.




Further known sources of error: the mesh of k-points or wave vectors.